# Thermoelectric transport: TaVAu2O6, polymorph F2

The bands are VASP's, in r²SCAN, with a Hubbard U where the polymorph has one.

The nominal charges in TaVAu2O6 are Ta +5, V +5, Au +1 and O -2.

## Thermoelectric transport in TaVAu2O6 (F2)

The values are those of state F2-1, which stands for the polymorph. The bands, and any rates of scattering, are those of the calculation of the carriers.

### From the bands alone

The Seebeck coefficient S is the mean entropy that a carrier takes with it, over its charge. It depends on how the time between collisions changes with energy, and not on its size, so with few carriers, all of one kind, the bands nearly settle it. Rigid bands are filled to each doping. Two simple models show how much it hangs on the scattering: one time for all carriers, and a rate in proportion to the density of states, as sound waves give. σ/τ is the conductivity for each second of that one time. A mean S is tr(σS)/tr σ, in which each direction counts by its conductivity, so off-diagonal terms can put it outside the three entries shown. The second model's rate can turn the sign of S, which is that model's doing and no prediction. Where heat excites about as many carriers as the doping gives, electrons and holes cancel in S, which then hangs on the gap and on the ratio of their times.

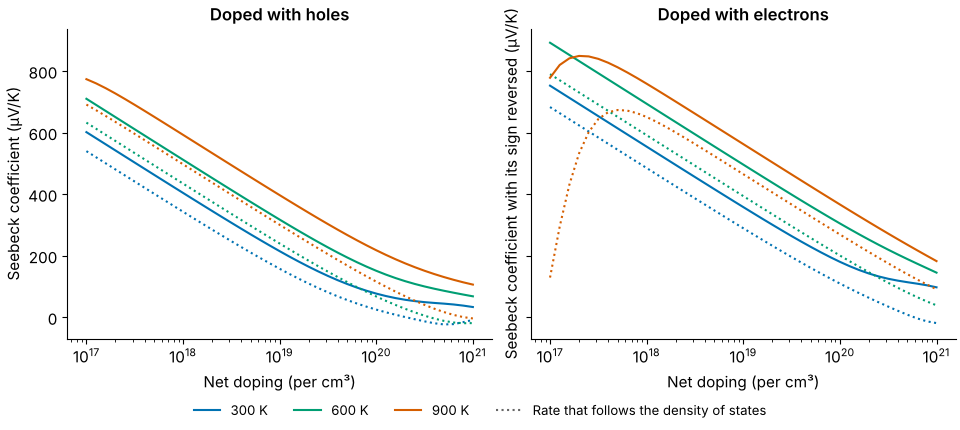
The Seebeck coefficient of TaVAu2O6 (F2) from its bands alone, for grains side by side. Solid lines give every carrier the same time between collisions, and dotted ones a rate of scattering in proportion to the density of states.

With holes, BoltzTraP2's sums give the following, with S in μV/K:

| T (K) | Net doping per cm³ | Fermi level into the band (eV) | S xx | S yy | S zz | Mean S | Mean S in the second model | σ/τ (S/(m s)) |
| --- | --- | --- | --- | --- | --- | --- | --- | --- |
| 300 | 10¹⁷ | −0.116 | +602 | +605 | +590 | +602 | +540 | 6.34×10¹⁵ |
| 300 | 3×10¹⁷ | −0.088 | +507 | +510 | +495 | +507 | +446 | 1.90×10¹⁶ |
| 300 | 10¹⁸ | −0.056 | +404 | +407 | +392 | +404 | +343 | 6.32×10¹⁶ |
| 300 | 3×10¹⁸ | −0.026 | +312 | +315 | +300 | +312 | +252 | 1.89×10¹⁷ |
| 300 | 10¹⁹ | +0.012 | +215 | +218 | +202 | +215 | +158 | 6.16×10¹⁷ |
| 300 | 3×10¹⁹ | +0.057 | +138 | +141 | +124 | +138 | +84 | 1.76×10¹⁸ |
| 300 | 10²⁰ | +0.131 | +77 | +81 | +59 | +77 | +25 | 5.04×10¹⁸ |
| 300 | 3×10²⁰ | +0.230 | +46 | +55 | +25 | +50 | −12 | 1.14×10¹⁹ |
| 300 | 10²¹ | +0.354 | +24 | +37 | +3 | +33 | −8 | 2.35×10¹⁹ |
| 600 | 10¹⁷ | −0.297 | +707 | +717 | +683 | +710 | +633 | 5.16×10¹⁵ |
| 600 | 3×10¹⁷ | −0.240 | +613 | +622 | +588 | +615 | +538 | 1.55×10¹⁶ |
| 600 | 10¹⁸ | −0.177 | +509 | +519 | +485 | +512 | +435 | 5.15×10¹⁶ |
| 600 | 3×10¹⁸ | −0.119 | +416 | +425 | +391 | +418 | +341 | 1.54×10¹⁷ |
| 600 | 10¹⁹ | −0.054 | +315 | +325 | +290 | +318 | +240 | 5.05×10¹⁷ |
| 600 | 3×10¹⁹ | +0.012 | +228 | +238 | +201 | +231 | +152 | 1.46×10¹⁸ |
| 600 | 10²⁰ | +0.099 | +146 | +159 | +118 | +151 | +68 | 4.30×10¹⁸ |
| 600 | 3×10²⁰ | +0.200 | +91 | +110 | +65 | +102 | +7 | 1.01×10¹⁹ |
| 600 | 10²¹ | +0.336 | +39 | +73 | +68 | +68 | −19 | 2.20×10¹⁹ |
| 900 | 10¹⁷ | −0.512 | +729 | +792 | +735 | +774 | +691 | 4.06×10¹⁵ |
| 900 | 3×10¹⁷ | −0.429 | +677 | +705 | +665 | +695 | +600 | 1.18×10¹⁶ |
| 900 | 10¹⁸ | −0.335 | +579 | +602 | +564 | +593 | +497 | 3.92×10¹⁶ |
| 900 | 3×10¹⁸ | −0.250 | +485 | +508 | +470 | +499 | +403 | 1.17×10¹⁷ |
| 900 | 10¹⁹ | −0.155 | +383 | +406 | +369 | +397 | +301 | 3.87×10¹⁷ |
| 900 | 3×10¹⁹ | −0.065 | +292 | +316 | +279 | +307 | +209 | 1.13×10¹⁸ |
| 900 | 10²⁰ | +0.042 | +200 | +226 | +193 | +218 | +116 | 3.45×10¹⁸ |
| 900 | 3×10²⁰ | +0.156 | +128 | +161 | +142 | +154 | +43 | 8.62×10¹⁸ |
| 900 | 10²¹ | +0.307 | +58 | +108 | +157 | +106 | −4 | 2.05×10¹⁹ |

With four different tenths of the k-points left out of the fit, the mean S at 300 K and 10¹⁹ holes per cm³ is +214.9, +214.9, +215.1 and +214.8.

With electrons, BoltzTraP2's sums give the following, with S in μV/K:

| T (K) | Net doping per cm³ | Fermi level into the band (eV) | S xx | S yy | S zz | Mean S | Mean S in the second model | σ/τ (S/(m s)) |
| --- | --- | --- | --- | --- | --- | --- | --- | --- |
| 300 | 10¹⁷ | −0.159 | −768 | −746 | −778 | −753 | −683 | 2.34×10¹⁵ |
| 300 | 3×10¹⁷ | −0.131 | −674 | −651 | −684 | −658 | −589 | 7.01×10¹⁵ |
| 300 | 10¹⁸ | −0.100 | −570 | −547 | −580 | −554 | −485 | 2.33×10¹⁶ |
| 300 | 3×10¹⁸ | −0.071 | −476 | −453 | −486 | −460 | −391 | 6.99×10¹⁶ |
| 300 | 10¹⁹ | −0.039 | −375 | −351 | −384 | −358 | −289 | 2.32×10¹⁷ |
| 300 | 3×10¹⁹ | −0.007 | −287 | −260 | −294 | −268 | −200 | 6.86×10¹⁷ |
| 300 | 10²⁰ | +0.034 | −205 | −169 | −206 | −180 | −110 | 2.17×10¹⁸ |
| 300 | 3×10²⁰ | +0.084 | −165 | −107 | −145 | −127 | −38 | 5.76×10¹⁸ |
| 300 | 10²¹ | +0.148 | −128 | −68 | −99 | −97 | +19 | 1.49×10¹⁹ |
| 600 | 10¹⁷ | −0.398 | −927 | −867 | −916 | −892 | −790 | 1.58×10¹⁵ |
| 600 | 3×10¹⁷ | −0.341 | −832 | −773 | −821 | −798 | −695 | 4.73×10¹⁵ |
| 600 | 10¹⁸ | −0.279 | −729 | −669 | −717 | −694 | −592 | 1.58×10¹⁶ |
| 600 | 3×10¹⁸ | −0.222 | −634 | −574 | −623 | −599 | −497 | 4.72×10¹⁶ |
| 600 | 10¹⁹ | −0.159 | −531 | −471 | −519 | −496 | −394 | 1.57×10¹⁷ |
| 600 | 3×10¹⁹ | −0.102 | −438 | −378 | −426 | −403 | −300 | 4.66×10¹⁷ |
| 600 | 10²⁰ | −0.036 | −338 | −279 | −326 | −305 | −201 | 1.51×10¹⁸ |
| 600 | 3×10²⁰ | +0.028 | −253 | −197 | −242 | −223 | −116 | 4.19×10¹⁸ |
| 600 | 10²¹ | +0.110 | −164 | −121 | −159 | −145 | −39 | 1.16×10¹⁹ |
| 900 | 10¹⁷ | −0.672 | −905 | −509 | −856 | −778 | −129 | 1.24×10¹⁵ |
| 900 | 3×10¹⁷ | −0.589 | −874 | −783 | −871 | −842 | −636 | 3.35×10¹⁵ |
| 900 | 10¹⁸ | −0.495 | −778 | −735 | −781 | −759 | −651 | 1.10×10¹⁶ |
| 900 | 3×10¹⁸ | −0.410 | −684 | −645 | −688 | −666 | −567 | 3.30×10¹⁶ |
| 900 | 10¹⁹ | −0.317 | −581 | −542 | −584 | −563 | −465 | 1.10×10¹⁷ |
| 900 | 3×10¹⁹ | −0.231 | −486 | −448 | −490 | −469 | −371 | 3.28×10¹⁷ |
| 900 | 10²⁰ | −0.136 | −383 | −346 | −388 | −367 | −269 | 1.08×10¹⁸ |
| 900 | 3×10²⁰ | −0.046 | −291 | −257 | −297 | −276 | −179 | 3.09×10¹⁸ |
| 900 | 10²¹ | +0.061 | −191 | −167 | −202 | −183 | −91 | 9.11×10¹⁸ |

With four different tenths of the k-points left out of the fit, the mean S at 300 K and 10¹⁹ electrons per cm³ is −359.5, −358.8, −358.6 and −358.4.

### With calculated scattering

The power factor S²σ needs the time between collisions, which the calculation of the mobility gave state by state. The figure of merit is zT = S²σT/(κₑ + κₗ), where κₑ is the heat that the carriers conduct and κₗ the lattice's. The means are for grains side by side, which is the most that a polycrystal can conduct. In their Seebeck coefficient each direction counts by its conductivity, whereas AMSET's printout, shown with the mobility, has the plain mean. By convention here, the highest power factor is sought only where the Seebeck coefficient is at least 100 μV/K in size, and the highest zT at any doping. L = κₑ/σT is the Lorenz number, which tends to π²k²/3e² in a metal. The lattice's conductivity is the polymorph's mean from its phonons in the learned potential, with that calculation's limits, which grow when it is hot: 5.0 W/(m K) at 300 K, 2.8 W/(m K) at 600 K and 2.1 W/(m K) at 900 K.

The tables and the figure below are from AMSET's first mesh, which is too coarse along the holes' light axis. A later run on a mesh fitted to the carriers' masses, printed with the mobility in the report, replaces them wherever it has values.

With holes at 300 K, the tensors that AMSET returned give:

| Holes per cm³ | σ (S/cm) | S (μV/K) | S²σ (μW/(cm K²)) | κₑ (W/(m K)) | L (10⁻⁸ V²/K²) | zT |
| --- | --- | --- | --- | --- | --- | --- |
| 3×10¹⁷ | 5.00 | +442 | 0.978 | 0.00170 | 1.13 | 0.0058 |
| 10¹⁸ | 14.9 | +344 | 1.76 | 0.00537 | 1.21 | 0.011 |
| 3×10¹⁸ | 38.0 | +259 | 2.54 | 0.0151 | 1.32 | 0.015 |
| 10¹⁹ | 97.1 | +174 | 2.94 | 0.0450 | 1.54 | 0.017 |
| 3×10¹⁹ | 213 | +116 | 2.85 | 0.111 | 1.74 | 0.017 |
| 10²⁰ | 487 | +64 | 1.97 | 0.277 | 1.89 | 0.011 |
| 3×10²⁰ | 844 | +34 | 0.970 | 0.505 | 2.00 | 0.0053 |

The power factor peaks, between those rows, at 2.97 μW/(cm K²), with 1.5×10¹⁹ holes per cm³ and S = +151 μV/K. The coarser mesh gives 3.16. The figure of merit peaks, between those rows, at 0.0176, with 1.3×10¹⁹ holes per cm³ and S = +157 μV/K. The coarser mesh gives 0.0187. The best row has zT = 2.94×10⁻⁴ W/(m K²) × 300 K / (0.0450 + 5.02) W/(m K) = 0.017.

With holes at 600 K, the tensors that AMSET returned give:

| Holes per cm³ | σ (S/cm) | S (μV/K) | S²σ (μW/(cm K²)) | κₑ (W/(m K)) | L (10⁻⁸ V²/K²) | zT |
| --- | --- | --- | --- | --- | --- | --- |
| 3×10¹⁷ | 1.21 | +566 | 0.387 | 0.00105 | 1.46 | 0.0084 |
| 10¹⁸ | 3.91 | +465 | 0.844 | 0.00345 | 1.47 | 0.018 |
| 3×10¹⁸ | 11.2 | +374 | 1.56 | 0.0101 | 1.50 | 0.034 |
| 10¹⁹ | 33.7 | +278 | 2.60 | 0.0316 | 1.56 | 0.056 |
| 3×10¹⁹ | 85.8 | +197 | 3.34 | 0.0858 | 1.67 | 0.070 |
| 10²⁰ | 208 | +126 | 3.30 | 0.228 | 1.83 | 0.066 |
| 3×10²⁰ | 393 | +80 | 2.49 | 0.490 | 2.08 | 0.046 |

The power factor peaks, between those rows, at 3.46 μW/(cm K²), with 5.3×10¹⁹ holes per cm³ and S = +161 μV/K. The coarser mesh gives 3.57. The figure of merit peaks, between those rows, at 0.0717, with 4.5×10¹⁹ holes per cm³ and S = +172 μV/K. The coarser mesh gives 0.0742. The best row has zT = 3.34×10⁻⁴ W/(m K²) × 600 K / (0.0858 + 2.77) W/(m K) = 0.070.

With holes at 900 K, the tensors that AMSET returned give:

| Holes per cm³ | σ (S/cm) | S (μV/K) | S²σ (μW/(cm K²)) | κₑ (W/(m K)) | L (10⁻⁸ V²/K²) | zT |
| --- | --- | --- | --- | --- | --- | --- |
| 3×10¹⁷ | 0.458 | +658 | 0.198 | 7.87×10⁻⁴ | 1.91 | 0.0087 |
| 10¹⁸ | 1.50 | +557 | 0.466 | 0.00236 | 1.75 | 0.020 |
| 3×10¹⁸ | 4.41 | +464 | 0.949 | 0.00692 | 1.74 | 0.041 |
| 10¹⁹ | 14.0 | +364 | 1.86 | 0.0224 | 1.77 | 0.080 |
| 3×10¹⁹ | 38.6 | +276 | 2.95 | 0.0637 | 1.83 | 0.13 |
| 10²⁰ | 106 | +192 | 3.88 | 0.189 | 1.98 | 0.16 |
| 3×10²⁰ | 227 | +134 | 4.06 | 0.461 | 2.25 | 0.14 |
| 10²¹ | 450 | +102 | 4.69 | 1.06 | 2.62 | 0.14 |

The power factor is highest at an end of the range that counts, where it is 4.69 μW/(cm K²), with 1.0×10²¹ holes per cm³ and S = +102 μV/K. The coarser mesh gives 4.86. The figure of merit peaks, between those rows, at 0.156, with 1.1×10²⁰ holes per cm³ and S = +183 μV/K. The coarser mesh gives 0.160. The best row has zT = 3.88×10⁻⁴ W/(m K²) × 900 K / (0.189 + 2.06) W/(m K) = 0.16.

With electrons at 300 K, the tensors that AMSET returned give:

| Electrons per cm³ | σ (S/cm) | S (μV/K) | S²σ (μW/(cm K²)) | κₑ (W/(m K)) | L (10⁻⁸ V²/K²) | zT |
| --- | --- | --- | --- | --- | --- | --- |
| 3×10¹⁷ | 1.09 | −599 | 0.391 | 4.32×10⁻⁴ | 1.32 | 0.0023 |
| 10¹⁸ | 3.37 | −499 | 0.840 | 0.00137 | 1.35 | 0.0050 |
| 3×10¹⁸ | 9.19 | −409 | 1.54 | 0.00388 | 1.41 | 0.0092 |
| 10¹⁹ | 26.8 | −313 | 2.62 | 0.0120 | 1.49 | 0.016 |
| 3×10¹⁹ | 69.7 | −227 | 3.61 | 0.0336 | 1.61 | 0.021 |
| 10²⁰ | 186 | −147 | 4.04 | 0.100 | 1.79 | 0.024 |
| 3×10²⁰ | 419 | −98 | 4.00 | 0.240 | 1.91 | 0.023 |
| 10²¹ | 888 | −69 | 4.22 | 0.454 | 1.70 | 0.023 |

The power factor peaks, between those rows, at 4.06 μW/(cm K²), with 1.3×10²⁰ electrons per cm³ and S = −133 μV/K. The coarser mesh gives 4.19. The figure of merit peaks, between those rows, at 0.0237, with 1.1×10²⁰ electrons per cm³ and S = −140 μV/K. The coarser mesh gives 0.0245. The best row has zT = 4.04×10⁻⁴ W/(m K²) × 300 K / (0.100 + 5.02) W/(m K) = 0.024.

With electrons at 600 K, the tensors that AMSET returned give:

| Electrons per cm³ | σ (S/cm) | S (μV/K) | S²σ (μW/(cm K²)) | κₑ (W/(m K)) | L (10⁻⁸ V²/K²) | zT |
| --- | --- | --- | --- | --- | --- | --- |
| 3×10¹⁷ | 0.216 | −753 | 0.122 | 1.90×10⁻⁴ | 1.47 | 0.0027 |
| 10¹⁸ | 0.701 | −651 | 0.297 | 6.15×10⁻⁴ | 1.46 | 0.0064 |
| 3×10¹⁸ | 2.03 | −558 | 0.632 | 0.00178 | 1.46 | 0.014 |
| 10¹⁹ | 6.39 | −457 | 1.34 | 0.00561 | 1.46 | 0.029 |
| 3×10¹⁹ | 17.9 | −366 | 2.40 | 0.0157 | 1.47 | 0.052 |
| 10²⁰ | 53.4 | −270 | 3.88 | 0.0473 | 1.48 | 0.083 |
| 3×10²⁰ | 136 | −191 | 4.94 | 0.120 | 1.47 | 0.10 |
| 10²¹ | 325 | −121 | 4.76 | 0.281 | 1.44 | 0.094 |

The power factor peaks, between those rows, at 5.07 μW/(cm K²), with 4.8×10²⁰ electrons per cm³ and S = −162 μV/K. The coarser mesh gives 5.16. The figure of merit peaks, between those rows, at 0.104, with 4.2×10²⁰ electrons per cm³ and S = −170 μV/K. The coarser mesh gives 0.106. The best row has zT = 4.94×10⁻⁴ W/(m K²) × 600 K / (0.120 + 2.77) W/(m K) = 0.10.

With electrons at 900 K, the tensors that AMSET returned give:

| Electrons per cm³ | σ (S/cm) | S (μV/K) | S²σ (μW/(cm K²)) | κₑ (W/(m K)) | L (10⁻⁸ V²/K²) | zT |
| --- | --- | --- | --- | --- | --- | --- |
| 3×10¹⁷ | 0.0841 | −808 | 0.0549 | 4.94×10⁻⁴ | 6.53 | 0.0024 |
| 10¹⁸ | 0.272 | −730 | 0.145 | 4.22×10⁻⁴ | 1.72 | 0.0063 |
| 3×10¹⁸ | 0.798 | −638 | 0.325 | 9.16×10⁻⁴ | 1.28 | 0.014 |
| 10¹⁹ | 2.56 | −536 | 0.735 | 0.00282 | 1.22 | 0.032 |
| 3×10¹⁹ | 7.32 | −443 | 1.43 | 0.00805 | 1.22 | 0.062 |
| 10²⁰ | 22.6 | −342 | 2.64 | 0.0252 | 1.24 | 0.11 |
| 3×10²⁰ | 61.5 | −253 | 3.93 | 0.0698 | 1.26 | 0.17 |
| 10²¹ | 167 | −165 | 4.54 | 0.198 | 1.32 | 0.18 |

The power factor peaks, between those rows, at 4.56 μW/(cm K²), with 8.7×10²⁰ electrons per cm³ and S = −174 μV/K. The coarser mesh gives 4.64. The figure of merit peaks, between those rows, at 0.185, with 7.1×10²⁰ electrons per cm³ and S = −189 μV/K. The coarser mesh gives 0.188. The best row has zT = 4.54×10⁻⁴ W/(m K²) × 900 K / (0.198 + 2.06) W/(m K) = 0.18.

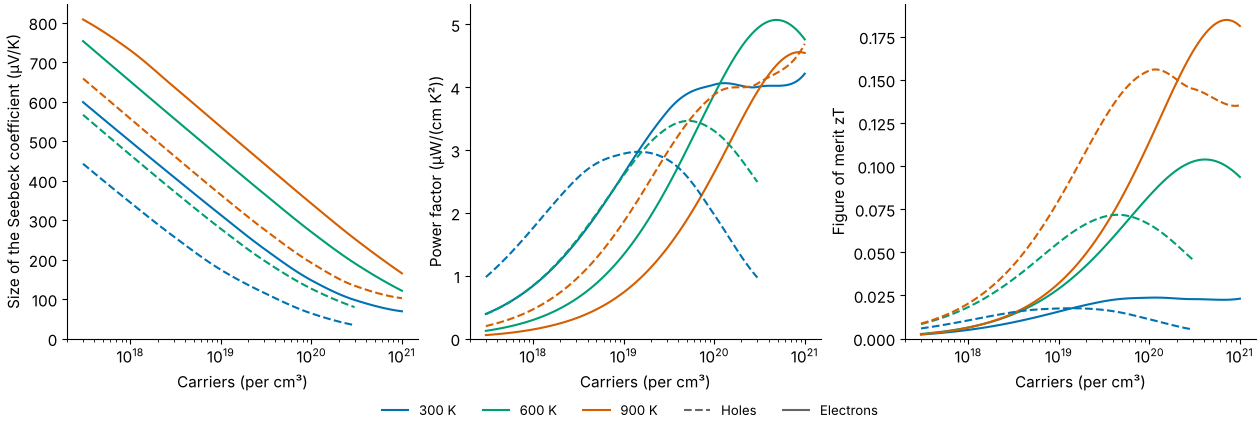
The Seebeck coefficient, power factor and figure of merit of TaVAu2O6 (F2) against doping, for grains side by side, with calculated scattering rates. Each curve ends at 10²¹ per cm³, or sooner where the Fermi level lies too deep in the band for these sums.

### Limits

The error bar on a Seebeck coefficient from the bands alone is its largest change when a tenth of the k-points is left out of the fit. An error bar on a value with calculated scattering is its change on a coarser mesh. That covers the sampling alone, and not the functional or the model. The electrons lie in an early transition metal's d band in an oxide. They couple to the lattice there in ways that AMSET leaves out, so their mobility, conductivity, power factor and zT may be several times too high. Along (−0.51, 0.00, 0.86) the electrons' mass is over 3, so their motion that way would be by hopping, and band transport's values along it aren't to be believed. The error bar on zT also has that of the lattice's conductivity, 31% at 300 K and taken as the same share when hot, added in quadrature. A power factor is only as good as the mobility, whose limits it shares, and so is zT. The bands are taken as rigid, and as they are at 0 K. Whether the crystal can be doped so far, or survives these temperatures, isn't decided here.


A later run of AMSET, on a mesh fitted to the carriers' masses, replaces these mobilities, power factors and zT wherever it has values. It's printed at the end of the first output on this polymorph's mobility. The figures show the first mesh.